# The melt: density, structure, diffusion, conductivity and viscosity: Na3LiGa2Cu3Ag3I12, polymorph S123

The nominal charges in Na3LiGa2Cu3Ag3I12 are Na +1, Li +1, Ga +1, Cu +1, Ag +1 and I -1.

Classical molecular dynamics of the melt in a learned interatomic potential, with diffusion from mean squared displacements and viscosity from the Green–Kubo relation. A melt has no memory of a polymorph, so this holds for the composition. The box holds 288 atoms for 82 ps, so the melt cannot part into two liquids or lose a gas as a real one might, and diffusion in so small a box is somewhat too slow. The nuclei are classical, and the potential has no explicit electrons.

A box of 288 atoms was melted at 1160 K and drawn out into a cube. Copies were run at 1.05, 1.2 and 1.35 times 630 K, from which a slab of polymorph S123 showed signs of melting beside its melt in the runs on the crystal. The melting point may lie well below that. Each settled for 12 ps and was measured for 20 ps at zero pressure, and then ran for 50 ps at its mean volume with a weak thermostat. The time step was 2 fs.

A run is left out if it swelled to over 2.5 times the volume of the crystal at rest, as when something boils off, or if its volume drifted steadily by over 6% from the first three tenths of the measured stretch to the last three. So is any run hotter than one that swelled.

| T (K) | Volume over the crystal's | Drift (%) | Kept |
| --- | --- | --- | --- |
| 660 | 1.22 ± 0.01 | 0.0 | yes |
| 760 | 1.25 ± 0.01 | 0.5 | yes |
| 850 | 1.31 ± 0.01 | 1.5 | yes |

## Density and heat capacity

The enthalpy is measured from the crystal at rest, whose volume is 29.90 Å³ per atom. Errors are from five blocks, and are doubled, since a melt's blocks are correlated. The density is 1.66054 × 93.852/V, where 93.852 is the mean atomic mass.

| T set (K) | T found (K) | Enthalpy (meV/atom) | V (Å³/atom) | Density (g/cm³) |
| --- | --- | --- | --- | --- |
| 660 | 653 | 249.1 ± 1.5 | 36.63 ± 0.10 | 4.255 ± 0.012 |
| 760 | 748 | 280.7 ± 1.1 | 37.40 ± 0.23 | 4.167 ± 0.025 |
| 850 | 868 | 326.5 ± 5.3 | 39.31 ± 0.34 | 3.964 ± 0.034 |

A melt that is still settling, or boiling, shows a drift. These are successive tenths of each measured stretch, as the enthalpy and V.

| Tenth | 660 K | 760 K | 850 K |
| --- | --- | --- | --- |
| 1 | 254.4, 36.43 | 278.1, 36.97 | 322.5, 38.41 |
| 2 | 247.8, 36.60 | 282.8, 37.30 | 318.1, 39.16 |
| 3 | 249.4, 36.80 | 280.1, 37.22 | 319.2, 38.87 |
| 4 | 243.7, 36.81 | 281.8, 37.72 | 325.1, 40.03 |
| 5 | 249.4, 36.36 | 283.2, 38.01 | 328.3, 40.08 |
| 6 | 249.7, 36.74 | 281.0, 37.60 | 328.3, 39.47 |
| 7 | 245.2, 36.69 | 273.8, 37.14 | 326.8, 38.90 |
| 8 | 252.7, 36.62 | 283.7, 37.40 | 326.2, 39.34 |
| 9 | 254.1, 36.74 | 279.0, 37.58 | 339.7, 39.29 |
| 10 | 245.0, 36.46 | 283.2, 37.04 | 331.1, 39.57 |

A straight line's slope is Σ (T − T̄) y / Σ (T − T̄)², with the temperatures found, and its error is from the points' errors or their scatter, whichever is larger. With y = ln V the expansion is 7.73/23217 = 333 ± 55 × 10⁻⁶/K, and with y the enthalpy the heat capacity is 8380/23217 = 0.3609 meV/K per atom, or 4.19 ± 0.30 k.

## Structure

g(r) is the density of one element's atoms at a distance r from another's, over their mean density. It was gathered in steps of 0.05 Å, and is printed in steps of 0.1 Å from the first that isn't empty.

At 660 K:

| r (Å) | Li–Li | Li–Na | Li–Cu | Li–Ga | Li–Ag | Li–I | Na–Na | Na–Cu | Na–Ga | Na–Ag | Na–I | Cu–Cu | Cu–Ga | Cu–Ag | Cu–I | Ga–Ga | Ga–Ag | Ga–I | Ag–Ag | Ag–I | I–I |
| --- | --- | --- | --- | --- | --- | --- | --- | --- | --- | --- | --- | --- | --- | --- | --- | --- | --- | --- | --- | --- | --- |
| 2.15 | 0 | 0 | 0 | 0 | 0 | 0.01 | 0 | 0 | 0 | 0 | 0 | 0 | 0.05 | 0 | 0 | 0 | 0 | 0 | 0 | 0 | 0 |
| 2.25 | 0 | 0 | 0 | 0 | 0 | 0.02 | 0 | 0 | 0 | 0 | 0 | 0.14 | 0.21 | 0 | 0.12 | 0 | 0 | 0 | 0 | 0 | 0 |
| 2.35 | 0 | 0 | 0.06 | 0 | 0 | 0.30 | 0 | 0 | 0 | 0 | 0 | 0.60 | 0.46 | 0.03 | 1.52 | 0 | 0.07 | 0 | 0 | 0 | 0 |
| 2.45 | 0 | 0 | 0.08 | 0 | 0.05 | 1.28 | 0 | 0.01 | 0 | 0 | 0 | 1.55 | 0.61 | 0.20 | 5.17 | 0 | 0.40 | 0.01 | 0 | 0.10 | 0 |
| 2.55 | 0 | 0 | 0.26 | 0 | 0.02 | 3.01 | 0 | 0 | 0 | 0 | 0.01 | 1.69 | 0.51 | 0.69 | 6.99 | 0 | 0.66 | 0.09 | 0.16 | 1.18 | 0 |
| 2.65 | 0 | 0 | 0.53 | 0.07 | 0.13 | 4.41 | 0 | 0.03 | 0 | 0.01 | 0.14 | 1.74 | 0.75 | 1.18 | 5.65 | 0.13 | 0.66 | 0.37 | 0.32 | 3.74 | 0 |
| 2.75 | 0.12 | 0.02 | 0.65 | 0.03 | 0.14 | 4.65 | 0 | 0.08 | 0 | 0.02 | 0.71 | 1.70 | 0.66 | 1.39 | 3.66 | 0.21 | 0.49 | 0.98 | 0.70 | 5.45 | 0 |
| 2.85 | 0.12 | 0.04 | 0.74 | 0.09 | 0.40 | 3.92 | 0 | 0.15 | 0.05 | 0.08 | 1.88 | 1.61 | 0.56 | 1.51 | 1.97 | 0.69 | 0.60 | 1.68 | 1.09 | 4.83 | 0 |
| 2.95 | 0.43 | 0.09 | 1.16 | 0.08 | 0.48 | 2.86 | 0 | 0.24 | 0.03 | 0.15 | 3.10 | 1.27 | 0.72 | 1.49 | 1.22 | 0.64 | 0.52 | 2.19 | 1.13 | 3.59 | 0 |
| 3.05 | 0.39 | 0.12 | 1.10 | 0.17 | 0.74 | 2.32 | 0.01 | 0.41 | 0.06 | 0.18 | 3.73 | 0.99 | 0.77 | 1.22 | 0.80 | 0.68 | 0.67 | 2.78 | 1.37 | 2.42 | 0 |
| 3.15 | 0.76 | 0.14 | 1.08 | 0.21 | 0.73 | 1.70 | 0.01 | 0.63 | 0.06 | 0.39 | 3.62 | 1.20 | 0.80 | 1.27 | 0.55 | 0.94 | 0.65 | 2.67 | 1.48 | 1.59 | 0 |
| 3.25 | 1.14 | 0.24 | 1.11 | 0.40 | 0.72 | 1.26 | 0.04 | 0.67 | 0.10 | 0.51 | 3.33 | 0.97 | 0.88 | 1.20 | 0.47 | 0.73 | 0.90 | 2.54 | 1.34 | 1.22 | 0 |
| 3.35 | 1.25 | 0.33 | 1.25 | 0.29 | 0.97 | 0.88 | 0.10 | 0.89 | 0.16 | 0.56 | 2.74 | 0.96 | 0.93 | 1.10 | 0.41 | 0.64 | 0.82 | 2.40 | 1.12 | 0.84 | 0.01 |
| 3.45 | 1.18 | 0.60 | 1.22 | 0.33 | 0.94 | 0.70 | 0.11 | 1.11 | 0.26 | 0.90 | 2.15 | 0.98 | 1.08 | 1.04 | 0.34 | 0.67 | 0.99 | 2.11 | 1.14 | 0.69 | 0.03 |
| 3.55 | 1.41 | 0.65 | 1.32 | 0.56 | 0.96 | 0.64 | 0.23 | 1.13 | 0.26 | 0.93 | 1.62 | 0.91 | 1.05 | 1.12 | 0.37 | 0.74 | 1.00 | 1.90 | 1.03 | 0.63 | 0.12 |
| 3.65 | 1.61 | 0.79 | 1.29 | 0.72 | 1.10 | 0.46 | 0.36 | 1.30 | 0.34 | 1.01 | 1.34 | 0.86 | 1.06 | 1.12 | 0.38 | 0.77 | 1.15 | 1.67 | 0.90 | 0.52 | 0.30 |
| 3.75 | 1.73 | 1.07 | 1.30 | 0.93 | 1.15 | 0.56 | 0.51 | 1.28 | 0.47 | 1.13 | 0.99 | 0.90 | 1.16 | 1.16 | 0.39 | 0.68 | 1.19 | 1.47 | 1.03 | 0.52 | 0.58 |
| 3.85 | 2.20 | 1.11 | 1.20 | 1.02 | 1.24 | 0.60 | 0.60 | 1.37 | 0.59 | 1.34 | 0.92 | 1.13 | 1.11 | 1.05 | 0.42 | 0.91 | 1.26 | 1.30 | 1.16 | 0.50 | 0.98 |
| 3.95 | 1.44 | 1.19 | 1.41 | 1.08 | 1.20 | 0.48 | 0.84 | 1.44 | 0.78 | 1.32 | 0.79 | 0.96 | 1.14 | 1.19 | 0.42 | 0.75 | 1.32 | 1.21 | 1.17 | 0.51 | 1.41 |
| 4.05 | 1.48 | 1.20 | 1.36 | 1.08 | 1.33 | 0.47 | 1.02 | 1.39 | 0.87 | 1.22 | 0.69 | 0.92 | 1.27 | 1.04 | 0.44 | 0.81 | 1.17 | 1.00 | 1.02 | 0.54 | 1.88 |
| 4.15 | 1.19 | 1.42 | 1.27 | 1.18 | 1.19 | 0.45 | 0.96 | 1.41 | 1.04 | 1.22 | 0.64 | 0.95 | 1.22 | 1.10 | 0.50 | 0.97 | 1.16 | 0.97 | 1.00 | 0.57 | 2.22 |
| 4.25 | 2.12 | 1.37 | 1.15 | 1.28 | 1.33 | 0.49 | 1.01 | 1.40 | 1.12 | 1.30 | 0.56 | 1.00 | 1.27 | 1.01 | 0.59 | 1.10 | 1.31 | 0.77 | 1.19 | 0.57 | 2.35 |
| 4.35 | 1.58 | 1.38 | 1.26 | 1.07 | 1.11 | 0.56 | 1.08 | 1.32 | 1.17 | 1.40 | 0.55 | 0.90 | 1.09 | 1.09 | 0.61 | 1.05 | 1.26 | 0.74 | 0.96 | 0.63 | 2.50 |
| 4.45 | 1.55 | 1.40 | 1.17 | 1.22 | 1.10 | 0.52 | 1.27 | 1.39 | 1.19 | 1.31 | 0.57 | 0.92 | 1.12 | 1.01 | 0.69 | 0.98 | 1.26 | 0.74 | 1.08 | 0.65 | 2.40 |
| 4.55 | 1.98 | 1.40 | 1.11 | 1.35 | 1.23 | 0.54 | 1.57 | 1.32 | 1.18 | 1.35 | 0.52 | 0.89 | 1.30 | 0.99 | 0.75 | 1.08 | 1.30 | 0.67 | 1.12 | 0.67 | 2.32 |
| 4.65 | 1.16 | 1.30 | 1.23 | 1.19 | 1.22 | 0.65 | 1.38 | 1.34 | 1.28 | 1.34 | 0.56 | 0.92 | 1.11 | 0.96 | 0.81 | 1.19 | 1.21 | 0.63 | 1.08 | 0.71 | 2.12 |
| 4.75 | 1.65 | 1.53 | 1.08 | 1.10 | 1.15 | 0.68 | 1.51 | 1.34 | 1.27 | 1.37 | 0.53 | 0.87 | 1.07 | 0.97 | 0.83 | 1.08 | 1.28 | 0.62 | 0.98 | 0.72 | 1.90 |
| 4.85 | 1.00 | 1.39 | 1.03 | 1.30 | 1.13 | 0.77 | 1.36 | 1.35 | 1.26 | 1.39 | 0.55 | 0.73 | 0.97 | 0.90 | 0.89 | 1.00 | 1.20 | 0.59 | 0.92 | 0.74 | 1.70 |
| 4.95 | 1.41 | 1.43 | 0.91 | 1.12 | 1.09 | 0.79 | 1.33 | 1.27 | 1.28 | 1.24 | 0.59 | 0.75 | 1.14 | 0.92 | 0.95 | 1.12 | 1.12 | 0.61 | 0.90 | 0.83 | 1.43 |
| 5.05 | 1.02 | 1.50 | 1.01 | 1.02 | 1.19 | 0.77 | 1.30 | 1.42 | 1.32 | 1.23 | 0.62 | 0.61 | 1.13 | 0.89 | 0.96 | 0.95 | 1.15 | 0.61 | 1.00 | 0.81 | 1.23 |
| 5.15 | 1.20 | 1.32 | 0.97 | 1.04 | 0.98 | 0.78 | 1.29 | 1.27 | 1.36 | 1.22 | 0.60 | 0.64 | 1.06 | 0.92 | 1.01 | 0.96 | 1.18 | 0.57 | 0.89 | 0.90 | 1.07 |
| 5.25 | 1.22 | 1.44 | 0.81 | 1.18 | 1.11 | 0.87 | 1.27 | 1.22 | 1.17 | 1.25 | 0.68 | 0.65 | 1.12 | 0.89 | 1.02 | 1.07 | 1.16 | 0.63 | 0.96 | 0.89 | 0.96 |
| 5.35 | 1.17 | 1.43 | 0.68 | 1.17 | 0.88 | 0.84 | 1.26 | 1.22 | 1.16 | 1.25 | 0.70 | 0.63 | 1.19 | 0.81 | 1.03 | 1.18 | 1.18 | 0.64 | 0.93 | 0.94 | 0.83 |
| 5.45 | 0.91 | 1.39 | 0.80 | 1.09 | 0.98 | 0.94 | 1.22 | 1.16 | 1.23 | 1.19 | 0.76 | 0.61 | 1.06 | 0.72 | 1.05 | 1.00 | 1.21 | 0.70 | 0.80 | 0.91 | 0.72 |
| 5.55 | 0.76 | 1.30 | 0.88 | 1.08 | 0.92 | 0.93 | 1.31 | 1.17 | 1.28 | 1.25 | 0.78 | 0.63 | 1.21 | 0.81 | 1.05 | 0.95 | 1.18 | 0.77 | 0.78 | 0.94 | 0.68 |
| 5.65 | 1.02 | 1.31 | 0.76 | 1.01 | 0.99 | 1.01 | 1.31 | 1.06 | 1.19 | 1.12 | 0.82 | 0.68 | 1.03 | 0.72 | 1.10 | 1.04 | 1.15 | 0.79 | 0.84 | 0.99 | 0.63 |
| 5.75 | 0.90 | 1.34 | 0.70 | 1.24 | 0.87 | 1.06 | 1.22 | 1.11 | 1.18 | 1.09 | 0.89 | 0.69 | 1.13 | 0.82 | 1.09 | 1.11 | 1.19 | 0.87 | 0.80 | 1.05 | 0.59 |
| 5.85 | 0.76 | 1.07 | 0.65 | 1.04 | 0.91 | 1.12 | 1.14 | 1.02 | 1.13 | 1.06 | 0.96 | 0.71 | 1.13 | 0.81 | 1.12 | 1.19 | 1.10 | 0.91 | 0.90 | 1.05 | 0.57 |
| 5.95 | 0.63 | 1.03 | 0.86 | 0.77 | 0.91 | 1.13 | 1.14 | 0.99 | 1.19 | 0.98 | 1.01 | 0.78 | 1.08 | 0.80 | 1.16 | 1.17 | 1.13 | 0.96 | 0.82 | 1.09 | 0.59 |

At 760 K:

| r (Å) | Li–Li | Li–Na | Li–Cu | Li–Ga | Li–Ag | Li–I | Na–Na | Na–Cu | Na–Ga | Na–Ag | Na–I | Cu–Cu | Cu–Ga | Cu–Ag | Cu–I | Ga–Ga | Ga–Ag | Ga–I | Ag–Ag | Ag–I | I–I |
| --- | --- | --- | --- | --- | --- | --- | --- | --- | --- | --- | --- | --- | --- | --- | --- | --- | --- | --- | --- | --- | --- |
| 2.15 | 0 | 0 | 0 | 0 | 0 | 0 | 0 | 0 | 0 | 0 | 0 | 0 | 0.02 | 0 | 0 | 0 | 0 | 0 | 0 | 0 | 0 |
| 2.25 | 0 | 0 | 0 | 0 | 0 | 0.05 | 0 | 0 | 0 | 0 | 0 | 0.31 | 0.19 | 0.01 | 0.21 | 0 | 0 | 0 | 0 | 0 | 0 |
| 2.35 | 0 | 0.03 | 0.06 | 0 | 0 | 0.45 | 0 | 0 | 0 | 0 | 0 | 0.48 | 0.39 | 0.03 | 1.96 | 0 | 0.14 | 0 | 0 | 0.01 | 0 |
| 2.45 | 0 | 0 | 0.10 | 0 | 0 | 1.49 | 0 | 0 | 0 | 0 | 0 | 1.27 | 0.46 | 0.30 | 5.61 | 0.04 | 0.34 | 0.02 | 0 | 0.18 | 0 |
| 2.55 | 0 | 0 | 0.19 | 0.04 | 0.07 | 2.86 | 0 | 0.04 | 0 | 0.01 | 0.03 | 1.64 | 0.59 | 0.62 | 6.54 | 0.15 | 0.68 | 0.16 | 0.13 | 1.48 | 0 |
| 2.65 | 0 | 0 | 0.29 | 0 | 0.09 | 4.30 | 0 | 0.09 | 0 | 0.02 | 0.23 | 1.49 | 0.72 | 1.01 | 5.12 | 0.27 | 0.78 | 0.48 | 0.46 | 3.94 | 0 |
| 2.75 | 0 | 0.04 | 0.56 | 0.06 | 0.29 | 4.47 | 0 | 0.13 | 0 | 0.05 | 0.83 | 1.47 | 0.63 | 1.45 | 3.32 | 0.38 | 0.80 | 1.08 | 0.66 | 5.18 | 0 |
| 2.85 | 0.23 | 0.04 | 0.88 | 0.03 | 0.33 | 4.02 | 0 | 0.22 | 0.01 | 0.08 | 2.04 | 1.28 | 0.84 | 1.30 | 2.02 | 0.67 | 0.66 | 1.79 | 1.00 | 4.62 | 0 |
| 2.95 | 0.43 | 0.04 | 0.76 | 0.08 | 0.65 | 3.11 | 0 | 0.33 | 0.04 | 0.19 | 3.08 | 1.19 | 0.86 | 1.41 | 1.26 | 0.95 | 0.68 | 2.22 | 1.04 | 3.59 | 0 |
| 3.05 | 0.51 | 0.10 | 0.89 | 0.18 | 0.72 | 2.12 | 0.02 | 0.52 | 0.03 | 0.33 | 3.52 | 1.19 | 0.81 | 1.32 | 0.83 | 1.20 | 0.71 | 2.66 | 1.10 | 2.33 | 0 |
| 3.15 | 0.38 | 0.13 | 1.16 | 0.24 | 1.07 | 1.78 | 0.03 | 0.67 | 0.13 | 0.53 | 3.45 | 0.95 | 0.90 | 1.34 | 0.60 | 0.89 | 0.74 | 2.60 | 1.21 | 1.53 | 0 |
| 3.25 | 0.54 | 0.26 | 1.03 | 0.20 | 0.78 | 1.31 | 0.07 | 0.92 | 0.17 | 0.58 | 3.08 | 0.88 | 0.94 | 1.15 | 0.53 | 1.08 | 0.83 | 2.51 | 1.15 | 1.22 | 0 |
| 3.35 | 0.51 | 0.47 | 1.37 | 0.51 | 1.09 | 0.91 | 0.13 | 0.90 | 0.18 | 0.64 | 2.62 | 0.79 | 1.00 | 1.26 | 0.43 | 1.04 | 0.79 | 2.38 | 1.01 | 0.89 | 0.02 |
| 3.45 | 0.32 | 0.41 | 1.25 | 0.48 | 1.17 | 0.76 | 0.16 | 1.04 | 0.31 | 0.84 | 1.97 | 0.83 | 1.02 | 1.06 | 0.40 | 1.08 | 0.98 | 2.08 | 1.09 | 0.73 | 0.05 |
| 3.55 | 0.75 | 0.78 | 1.32 | 0.68 | 1.02 | 0.59 | 0.20 | 1.22 | 0.35 | 0.97 | 1.62 | 0.85 | 1.09 | 1.08 | 0.38 | 0.81 | 1.16 | 1.87 | 1.18 | 0.63 | 0.16 |
| 3.65 | 0.71 | 0.93 | 1.25 | 0.87 | 1.37 | 0.59 | 0.38 | 1.23 | 0.43 | 1.09 | 1.37 | 1.02 | 1.17 | 1.19 | 0.41 | 1.06 | 1.02 | 1.62 | 1.00 | 0.61 | 0.34 |
| 3.75 | 0.88 | 0.95 | 1.20 | 0.91 | 1.08 | 0.54 | 0.50 | 1.35 | 0.49 | 1.17 | 1.16 | 0.75 | 1.09 | 1.02 | 0.40 | 0.88 | 1.16 | 1.42 | 1.08 | 0.60 | 0.69 |
| 3.85 | 1.03 | 1.12 | 1.10 | 1.08 | 1.38 | 0.48 | 0.56 | 1.40 | 0.60 | 1.25 | 0.93 | 0.79 | 1.24 | 1.17 | 0.42 | 0.98 | 1.29 | 1.31 | 0.98 | 0.53 | 1.04 |
| 3.95 | 1.03 | 1.19 | 1.46 | 0.78 | 1.32 | 0.53 | 0.74 | 1.41 | 0.78 | 1.20 | 0.85 | 0.86 | 1.23 | 0.98 | 0.38 | 0.76 | 1.31 | 1.16 | 1.03 | 0.56 | 1.44 |
| 4.05 | 0.87 | 1.40 | 1.35 | 1.32 | 1.22 | 0.51 | 0.83 | 1.32 | 0.83 | 1.35 | 0.77 | 0.71 | 1.20 | 1.20 | 0.49 | 1.33 | 1.25 | 0.96 | 0.88 | 0.55 | 1.78 |
| 4.15 | 0.94 | 1.34 | 1.34 | 1.34 | 1.00 | 0.48 | 1.13 | 1.44 | 0.86 | 1.39 | 0.68 | 1.01 | 1.04 | 1.07 | 0.54 | 0.99 | 1.30 | 0.92 | 1.00 | 0.56 | 2.07 |
| 4.25 | 0.58 | 1.52 | 1.39 | 1.26 | 1.48 | 0.52 | 1.02 | 1.35 | 0.98 | 1.43 | 0.60 | 1.02 | 1.24 | 1.04 | 0.56 | 1.26 | 1.15 | 0.88 | 0.97 | 0.60 | 2.28 |
| 4.35 | 1.16 | 1.54 | 1.25 | 1.02 | 1.30 | 0.51 | 1.11 | 1.38 | 1.10 | 1.42 | 0.64 | 0.86 | 1.10 | 1.10 | 0.62 | 1.11 | 1.21 | 0.74 | 0.98 | 0.59 | 2.36 |
| 4.45 | 0.63 | 1.43 | 1.25 | 1.26 | 1.21 | 0.52 | 1.30 | 1.31 | 1.01 | 1.30 | 0.59 | 0.93 | 1.06 | 1.07 | 0.68 | 1.42 | 1.16 | 0.69 | 1.00 | 0.60 | 2.27 |
| 4.55 | 0.64 | 1.36 | 1.14 | 1.41 | 1.10 | 0.51 | 1.28 | 1.25 | 1.11 | 1.32 | 0.59 | 0.76 | 1.03 | 1.01 | 0.70 | 1.27 | 1.15 | 0.65 | 0.94 | 0.68 | 2.21 |
| 4.65 | 0.97 | 1.37 | 1.15 | 1.33 | 1.13 | 0.62 | 1.28 | 1.34 | 1.16 | 1.32 | 0.53 | 0.78 | 1.09 | 1.06 | 0.76 | 1.13 | 1.10 | 0.62 | 0.92 | 0.65 | 2.05 |
| 4.75 | 1.05 | 1.35 | 1.24 | 1.05 | 1.27 | 0.60 | 1.34 | 1.28 | 1.18 | 1.34 | 0.57 | 0.72 | 1.05 | 1.01 | 0.79 | 1.22 | 1.00 | 0.63 | 0.99 | 0.74 | 1.87 |
| 4.85 | 1.38 | 1.55 | 1.14 | 1.18 | 1.05 | 0.67 | 1.40 | 1.18 | 1.13 | 1.31 | 0.58 | 0.73 | 1.08 | 0.91 | 0.87 | 1.20 | 1.13 | 0.62 | 0.98 | 0.72 | 1.67 |
| 4.95 | 1.24 | 1.38 | 1.06 | 1.20 | 1.04 | 0.73 | 1.39 | 1.25 | 1.09 | 1.30 | 0.63 | 0.70 | 1.10 | 0.93 | 0.96 | 1.31 | 1.04 | 0.64 | 0.86 | 0.77 | 1.46 |
| 5.05 | 0.41 | 1.31 | 1.11 | 1.03 | 1.02 | 0.77 | 1.17 | 1.27 | 1.12 | 1.23 | 0.61 | 0.66 | 0.88 | 0.95 | 0.95 | 1.04 | 1.12 | 0.60 | 0.90 | 0.83 | 1.28 |
| 5.15 | 1.19 | 1.37 | 1.14 | 1.18 | 1.10 | 0.86 | 1.32 | 1.29 | 1.16 | 1.22 | 0.67 | 0.68 | 1.14 | 0.91 | 0.99 | 1.20 | 1.02 | 0.64 | 0.90 | 0.85 | 1.11 |
| 5.25 | 1.11 | 1.38 | 1.05 | 1.20 | 1.04 | 0.87 | 1.26 | 1.18 | 1.09 | 1.17 | 0.67 | 0.74 | 0.99 | 0.99 | 0.99 | 1.18 | 1.02 | 0.67 | 1.01 | 0.90 | 1.00 |
| 5.35 | 1.67 | 1.40 | 0.90 | 1.24 | 0.86 | 0.97 | 1.23 | 1.23 | 1.26 | 1.13 | 0.69 | 0.67 | 1.15 | 0.82 | 1.09 | 1.18 | 1.08 | 0.67 | 0.90 | 0.90 | 0.89 |
| 5.45 | 0.77 | 1.37 | 0.87 | 1.29 | 0.97 | 0.92 | 1.34 | 1.21 | 1.14 | 1.20 | 0.75 | 0.59 | 1.06 | 0.79 | 1.05 | 1.17 | 1.02 | 0.73 | 0.82 | 0.94 | 0.76 |
| 5.55 | 0.74 | 1.24 | 0.86 | 1.10 | 0.92 | 1.00 | 1.20 | 1.09 | 1.20 | 1.16 | 0.77 | 0.72 | 1.11 | 0.86 | 1.04 | 1.06 | 1.13 | 0.76 | 0.83 | 0.98 | 0.73 |
| 5.65 | 1.01 | 1.25 | 0.96 | 1.10 | 0.77 | 1.01 | 1.31 | 1.15 | 1.04 | 1.16 | 0.85 | 0.67 | 1.05 | 0.84 | 1.10 | 1.22 | 1.06 | 0.80 | 0.89 | 1.00 | 0.67 |
| 5.75 | 0.86 | 1.23 | 0.86 | 1.11 | 0.79 | 1.04 | 1.15 | 1.05 | 1.13 | 1.11 | 0.88 | 0.72 | 1.04 | 0.82 | 1.13 | 1.19 | 1.08 | 0.87 | 0.84 | 1.05 | 0.64 |
| 5.85 | 0.67 | 1.17 | 0.91 | 1.24 | 0.76 | 1.10 | 1.19 | 0.94 | 1.20 | 1.22 | 0.94 | 0.74 | 0.99 | 0.75 | 1.11 | 1.14 | 1.08 | 0.97 | 0.85 | 1.06 | 0.63 |
| 5.95 | 0.86 | 1.09 | 0.76 | 1.09 | 0.86 | 1.13 | 1.18 | 0.89 | 1.17 | 1.08 | 0.98 | 0.79 | 0.99 | 0.85 | 1.20 | 1.22 | 1.08 | 0.98 | 0.77 | 1.08 | 0.62 |

At 850 K:

| r (Å) | Li–Li | Li–Na | Li–Cu | Li–Ga | Li–Ag | Li–I | Na–Na | Na–Cu | Na–Ga | Na–Ag | Na–I | Cu–Cu | Cu–Ga | Cu–Ag | Cu–I | Ga–Ga | Ga–Ag | Ga–I | Ag–Ag | Ag–I | I–I |
| --- | --- | --- | --- | --- | --- | --- | --- | --- | --- | --- | --- | --- | --- | --- | --- | --- | --- | --- | --- | --- | --- |
| 2.05 | 0 | 0 | 0 | 0 | 0 | 0 | 0 | 0 | 0 | 0 | 0 | 0 | 0.02 | 0 | 0 | 0 | 0 | 0 | 0 | 0 | 0 |
| 2.15 | 0 | 0 | 0 | 0 | 0 | 0 | 0 | 0 | 0 | 0 | 0 | 0.05 | 0.04 | 0 | 0.01 | 0 | 0 | 0 | 0 | 0 | 0 |
| 2.25 | 0 | 0 | 0.03 | 0 | 0 | 0.03 | 0 | 0 | 0 | 0 | 0 | 0.20 | 0.37 | 0 | 0.35 | 0 | 0.03 | 0 | 0 | 0 | 0 |
| 2.35 | 0 | 0 | 0.03 | 0 | 0 | 0.55 | 0 | 0 | 0 | 0 | 0 | 0.58 | 0.88 | 0 | 2.40 | 0 | 0.11 | 0 | 0 | 0 | 0 |
| 2.45 | 0 | 0 | 0.08 | 0 | 0.06 | 1.61 | 0 | 0 | 0 | 0 | 0 | 1.21 | 1.24 | 0.29 | 5.75 | 0 | 0.24 | 0.04 | 0.02 | 0.24 | 0 |
| 2.55 | 0 | 0 | 0.31 | 0.04 | 0 | 3.37 | 0 | 0.02 | 0 | 0 | 0.05 | 1.69 | 1.25 | 0.75 | 6.39 | 0.04 | 0.57 | 0.20 | 0.19 | 1.77 | 0 |
| 2.65 | 0 | 0.02 | 0.35 | 0.11 | 0.19 | 4.61 | 0 | 0.04 | 0 | 0.03 | 0.34 | 1.71 | 0.89 | 1.10 | 5.03 | 0.11 | 0.61 | 0.63 | 0.47 | 4.02 | 0 |
| 2.75 | 0 | 0 | 0.44 | 0.07 | 0.26 | 4.33 | 0 | 0.11 | 0.02 | 0.05 | 0.99 | 1.28 | 0.86 | 1.45 | 3.14 | 0.50 | 0.50 | 1.14 | 0.75 | 5.10 | 0 |
| 2.85 | 0.25 | 0.04 | 0.66 | 0.09 | 0.33 | 3.60 | 0 | 0.17 | 0.02 | 0.13 | 2.13 | 1.29 | 0.91 | 1.32 | 1.91 | 0.49 | 0.64 | 1.92 | 0.95 | 4.64 | 0 |
| 2.95 | 0.12 | 0.08 | 0.91 | 0.14 | 0.46 | 2.84 | 0.03 | 0.37 | 0.08 | 0.24 | 3.09 | 1.06 | 0.89 | 1.47 | 1.20 | 0.43 | 0.65 | 2.31 | 1.38 | 3.47 | 0 |
| 3.05 | 0.86 | 0.13 | 0.84 | 0.24 | 0.74 | 2.14 | 0.04 | 0.50 | 0.13 | 0.29 | 3.55 | 1.04 | 1.05 | 1.17 | 0.87 | 0.78 | 0.64 | 2.57 | 1.34 | 2.47 | 0 |
| 3.15 | 0.70 | 0.35 | 0.94 | 0.38 | 0.83 | 1.60 | 0.09 | 0.58 | 0.08 | 0.48 | 3.45 | 1.10 | 1.05 | 1.31 | 0.68 | 0.86 | 0.77 | 2.57 | 1.18 | 1.66 | 0 |
| 3.25 | 0.75 | 0.36 | 0.98 | 0.31 | 0.77 | 1.26 | 0.10 | 0.89 | 0.21 | 0.61 | 2.93 | 1.06 | 0.95 | 1.14 | 0.56 | 0.74 | 0.65 | 2.48 | 1.23 | 1.25 | 0 |
| 3.35 | 0.89 | 0.41 | 1.29 | 0.49 | 1.07 | 1.07 | 0.07 | 0.91 | 0.24 | 0.64 | 2.43 | 0.94 | 1.20 | 1.24 | 0.43 | 0.80 | 0.98 | 2.14 | 1.20 | 0.96 | 0.02 |
| 3.45 | 1.35 | 0.57 | 1.07 | 0.40 | 1.16 | 0.72 | 0.23 | 0.93 | 0.25 | 0.75 | 1.92 | 0.98 | 1.11 | 1.13 | 0.43 | 0.82 | 0.95 | 1.92 | 1.15 | 0.78 | 0.08 |
| 3.55 | 1.36 | 0.69 | 0.98 | 0.46 | 1.07 | 0.63 | 0.31 | 0.83 | 0.39 | 0.84 | 1.56 | 1.15 | 1.22 | 1.28 | 0.44 | 0.93 | 0.90 | 1.81 | 1.25 | 0.66 | 0.18 |
| 3.65 | 1.21 | 0.99 | 1.05 | 0.77 | 1.10 | 0.62 | 0.38 | 1.13 | 0.33 | 0.95 | 1.28 | 0.95 | 1.33 | 1.04 | 0.42 | 0.71 | 1.14 | 1.59 | 1.09 | 0.56 | 0.38 |
| 3.75 | 1.28 | 1.19 | 1.07 | 0.82 | 1.21 | 0.54 | 0.69 | 1.22 | 0.52 | 0.91 | 1.10 | 0.85 | 1.27 | 1.15 | 0.44 | 1.01 | 1.13 | 1.43 | 1.03 | 0.59 | 0.66 |
| 3.85 | 1.01 | 1.08 | 1.29 | 0.88 | 1.27 | 0.48 | 0.63 | 1.33 | 0.64 | 1.06 | 0.93 | 0.86 | 1.21 | 1.17 | 0.46 | 0.77 | 0.96 | 1.28 | 1.10 | 0.59 | 1.01 |
| 3.95 | 1.66 | 1.38 | 1.26 | 0.96 | 1.19 | 0.50 | 0.78 | 1.29 | 0.80 | 1.13 | 0.84 | 0.90 | 1.36 | 1.10 | 0.49 | 0.77 | 1.19 | 1.22 | 1.19 | 0.57 | 1.36 |
| 4.05 | 1.03 | 1.59 | 1.12 | 1.30 | 1.19 | 0.51 | 1.04 | 1.33 | 0.82 | 1.26 | 0.76 | 1.04 | 1.25 | 1.02 | 0.54 | 0.93 | 1.09 | 1.01 | 1.21 | 0.57 | 1.67 |
| 4.15 | 1.11 | 1.61 | 1.19 | 1.49 | 1.00 | 0.53 | 1.02 | 1.34 | 0.92 | 1.24 | 0.70 | 1.00 | 1.21 | 1.13 | 0.55 | 0.80 | 1.05 | 0.95 | 1.21 | 0.56 | 1.92 |
| 4.25 | 1.11 | 1.28 | 0.96 | 1.16 | 1.14 | 0.43 | 1.24 | 1.25 | 1.04 | 1.17 | 0.68 | 0.81 | 1.26 | 1.11 | 0.58 | 0.75 | 1.12 | 0.91 | 1.10 | 0.59 | 2.09 |
| 4.35 | 1.85 | 1.24 | 0.94 | 1.46 | 1.09 | 0.46 | 1.35 | 1.21 | 1.12 | 1.31 | 0.61 | 0.93 | 1.28 | 1.10 | 0.68 | 1.02 | 1.17 | 0.85 | 0.94 | 0.61 | 2.22 |
| 4.45 | 0.91 | 1.52 | 1.03 | 1.24 | 1.14 | 0.50 | 1.26 | 1.23 | 1.00 | 1.20 | 0.61 | 0.82 | 1.18 | 1.03 | 0.72 | 0.97 | 1.01 | 0.79 | 1.11 | 0.63 | 2.22 |
| 4.55 | 1.30 | 1.34 | 1.15 | 1.38 | 1.22 | 0.50 | 1.24 | 1.25 | 1.09 | 1.27 | 0.59 | 0.90 | 1.33 | 1.00 | 0.73 | 0.98 | 1.26 | 0.72 | 1.11 | 0.64 | 2.16 |
| 4.65 | 1.44 | 1.43 | 0.99 | 1.04 | 1.12 | 0.62 | 1.37 | 1.27 | 1.14 | 1.21 | 0.59 | 0.79 | 1.19 | 1.09 | 0.77 | 0.97 | 1.11 | 0.71 | 1.02 | 0.70 | 2.00 |
| 4.75 | 1.15 | 1.46 | 1.14 | 1.19 | 1.37 | 0.64 | 1.37 | 1.24 | 1.11 | 1.23 | 0.60 | 0.81 | 1.04 | 1.06 | 0.81 | 1.06 | 1.38 | 0.69 | 1.22 | 0.70 | 1.91 |
| 4.85 | 1.57 | 1.57 | 1.04 | 1.15 | 0.94 | 0.67 | 1.37 | 1.19 | 1.11 | 1.21 | 0.60 | 0.68 | 1.22 | 0.98 | 0.89 | 1.08 | 0.99 | 0.67 | 0.96 | 0.75 | 1.67 |
| 4.95 | 1.15 | 1.43 | 0.97 | 1.11 | 1.26 | 0.75 | 1.45 | 1.14 | 1.22 | 1.23 | 0.62 | 0.76 | 1.16 | 1.02 | 0.88 | 0.79 | 1.16 | 0.65 | 0.94 | 0.78 | 1.48 |
| 5.05 | 1.37 | 1.45 | 1.06 | 1.03 | 1.07 | 0.72 | 1.29 | 1.16 | 1.08 | 1.23 | 0.68 | 0.67 | 1.18 | 0.96 | 0.94 | 1.11 | 1.18 | 0.69 | 1.06 | 0.84 | 1.34 |
| 5.15 | 1.28 | 1.44 | 0.96 | 1.09 | 1.09 | 0.76 | 1.35 | 1.15 | 1.19 | 1.23 | 0.65 | 0.71 | 1.17 | 1.01 | 0.95 | 0.82 | 1.15 | 0.64 | 0.93 | 0.87 | 1.18 |
| 5.25 | 1.16 | 1.26 | 0.78 | 1.02 | 1.10 | 0.89 | 1.27 | 1.22 | 1.15 | 1.21 | 0.71 | 0.67 | 1.16 | 0.94 | 0.97 | 1.03 | 1.13 | 0.71 | 0.88 | 0.85 | 1.07 |
| 5.35 | 1.02 | 1.48 | 0.91 | 1.13 | 0.93 | 0.93 | 1.29 | 1.13 | 1.13 | 1.20 | 0.72 | 0.63 | 1.13 | 0.92 | 1.00 | 1.01 | 1.21 | 0.69 | 0.86 | 0.93 | 0.95 |
| 5.45 | 1.42 | 1.35 | 0.75 | 1.17 | 0.96 | 0.95 | 1.30 | 1.04 | 0.98 | 1.18 | 0.76 | 0.72 | 1.27 | 0.94 | 1.02 | 1.12 | 1.21 | 0.76 | 0.92 | 0.93 | 0.85 |
| 5.55 | 1.14 | 1.26 | 0.69 | 1.10 | 1.00 | 0.97 | 1.40 | 1.05 | 1.16 | 1.19 | 0.78 | 0.67 | 1.13 | 0.87 | 1.08 | 1.03 | 1.09 | 0.78 | 0.93 | 0.98 | 0.80 |
| 5.65 | 1.01 | 1.18 | 0.62 | 1.07 | 0.81 | 1.03 | 1.37 | 1.02 | 1.19 | 1.15 | 0.83 | 0.75 | 1.17 | 0.98 | 1.07 | 1.10 | 1.15 | 0.82 | 0.94 | 0.99 | 0.75 |
| 5.75 | 1.09 | 1.31 | 0.77 | 1.01 | 0.93 | 1.10 | 1.37 | 1.01 | 1.12 | 1.19 | 0.89 | 0.79 | 1.06 | 0.80 | 1.11 | 1.17 | 1.08 | 0.86 | 0.90 | 1.02 | 0.73 |
| 5.85 | 0.79 | 1.06 | 0.78 | 1.05 | 0.88 | 1.09 | 1.14 | 0.95 | 1.12 | 1.06 | 0.95 | 0.71 | 1.06 | 0.93 | 1.11 | 1.13 | 1.19 | 0.88 | 0.74 | 1.03 | 0.70 |
| 5.95 | 0.85 | 1.17 | 0.99 | 1.16 | 0.90 | 1.09 | 1.15 | 0.85 | 1.15 | 1.02 | 0.98 | 0.78 | 0.99 | 0.85 | 1.16 | 1.02 | 1.07 | 0.92 | 0.85 | 1.07 | 0.67 |

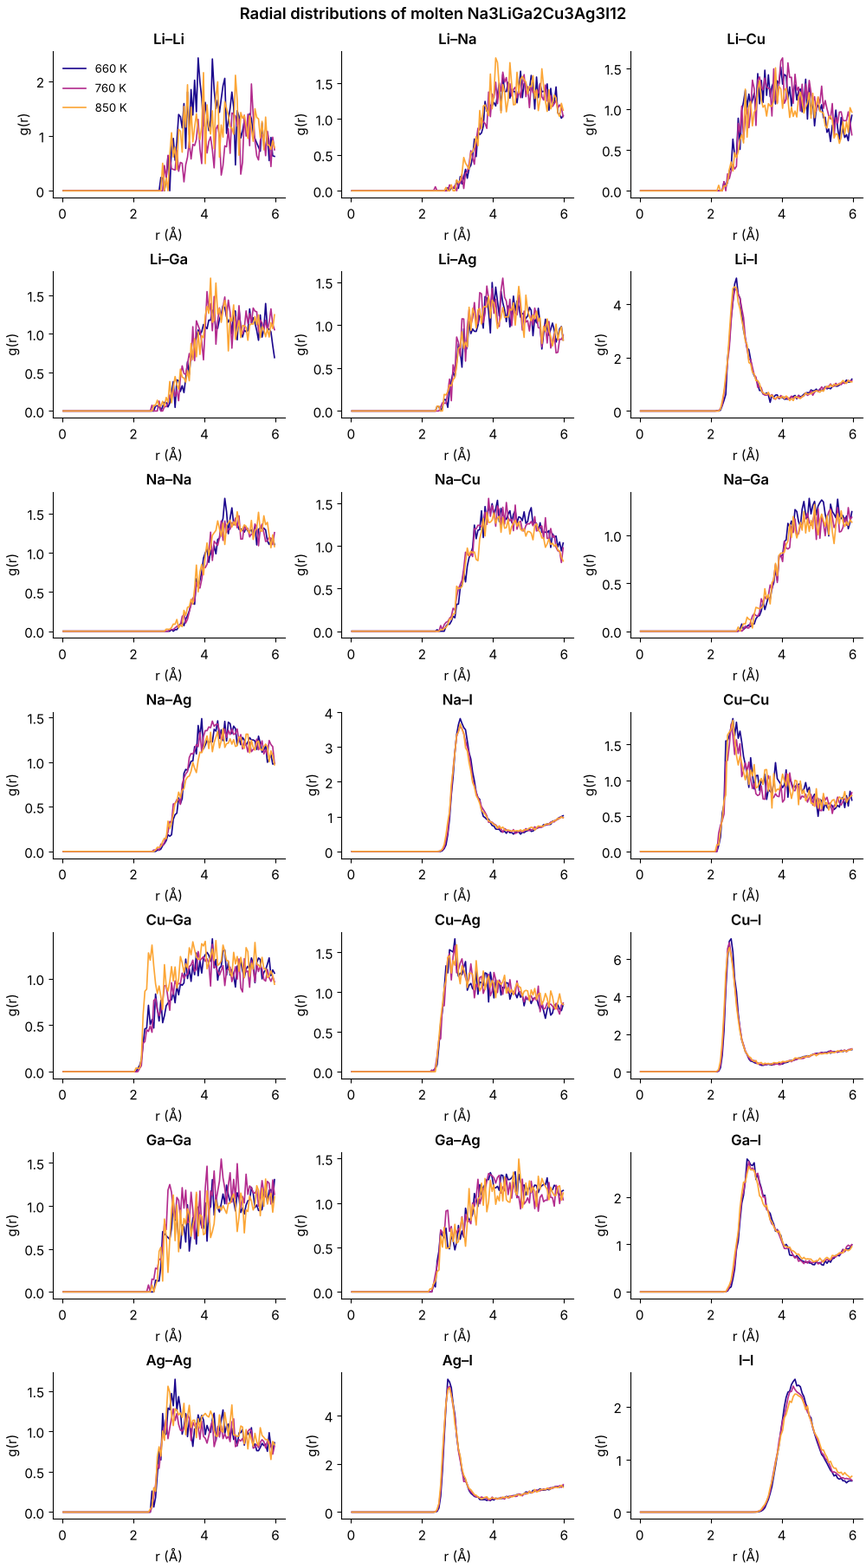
The radial distribution of each pair of elements in molten Na3LiGa2Cu3Ag3I12, at 660, 760 and 850 K.

The number of neighbours is the integral of 4πr²ρ g(r) out to the minimum after the first peak, on the finer steps. A peak under 0.8 doesn't count, and a pair is left out unless g(r), smoothed, then falls to under 1 and under 0.6 of the peak within the range gathered.

| T (K) | Pair | Peak (Å) | Height | Minimum (Å) | Of the second round the first | Of the first round the second |
| --- | --- | --- | --- | --- | --- | --- |
| 760 | Li–Li | 3.98 | 1.6 | 4.55 | 0.24 | 0.24 |
| 660 | Li–Cu | 3.53 | 1.5 | 5.85 | 2.64 | 0.88 |
| 850 | Li–Cu | 3.38 | 1.3 | 5.60 | 2.05 | 0.68 |
| 760 | Li–Ag | 3.83 | 1.5 | 5.85 | 2.59 | 0.86 |
| 660 | Li–I | 2.73 | 5.0 | 4.15 | 4.67 | 0.39 |
| 760 | Li–I | 2.73 | 4.6 | 4.20 | 4.69 | 0.39 |
| 850 | Li–I | 2.68 | 4.6 | 4.30 | 4.60 | 0.38 |
| 660 | Na–I | 3.08 | 3.8 | 4.60 | 6.07 | 1.52 |
| 760 | Na–I | 3.08 | 3.6 | 4.70 | 6.19 | 1.55 |
| 850 | Na–I | 3.08 | 3.7 | 4.65 | 5.76 | 1.44 |
| 660 | Cu–Cu | 2.62 | 1.9 | 3.70 | 0.64 | 0.64 |
| 760 | Cu–Cu | 2.58 | 1.8 | 3.85 | 0.65 | 0.65 |
| 850 | Cu–Cu | 2.62 | 1.8 | 4.60 | 1.14 | 1.14 |
| 660 | Cu–Ag | 2.93 | 1.7 | 5.10 | 1.78 | 1.78 |
| 660 | Cu–I | 2.58 | 7.1 | 3.50 | 3.53 | 0.88 |
| 760 | Cu–I | 2.53 | 6.8 | 3.55 | 3.49 | 0.87 |
| 850 | Cu–I | 2.53 | 6.6 | 3.70 | 3.49 | 0.87 |
| 660 | Ga–I | 3.03 | 2.8 | 4.90 | 7.05 | 1.17 |
| 760 | Ga–I | 3.08 | 2.7 | 5.05 | 7.25 | 1.21 |
| 850 | Ga–I | 3.08 | 2.6 | 4.95 | 6.80 | 1.13 |
| 660 | Ag–Ag | 3.18 | 1.6 | 5.55 | 2.21 | 2.21 |
| 660 | Ag–I | 2.73 | 5.5 | 3.85 | 4.13 | 1.03 |
| 760 | Ag–I | 2.78 | 5.2 | 3.95 | 4.21 | 1.05 |
| 850 | Ag–I | 2.78 | 5.2 | 4.15 | 4.41 | 1.10 |
| 660 | I–I | 4.38 | 2.5 | 5.85 | 11.50 | 11.50 |

## Diffusion

The mean squared displacement of Li, in Å²:

| Time (ps) | 660 K | 760 K | 850 K |
| --- | --- | --- | --- |
| 0.1 | 0.79 | 0.84 | 1.02 |
| 0.2 | 1.24 | 1.34 | 1.67 |
| 0.3 | 1.66 | 1.83 | 2.28 |
| 0.4 | 2.06 | 2.28 | 2.89 |
| 0.7 | 3.07 | 3.54 | 4.52 |
| 1.2 | 4.56 | 5.48 | 6.98 |
| 1.9 | 6.59 | 8.04 | 10.49 |
| 3.1 | 9.87 | 12.68 | 16.13 |
| 5.0 | 15.52 | 20.40 | 25.40 |
| 7.5 | 22.86 | 31.04 | 37.76 |
| 10.0 | 29.68 | 42.36 | 51.55 |
| 12.5 | 35.24 | 53.47 | 63.29 |
| 15.0 | 42.65 | 65.63 | 74.27 |
| 17.5 | 51.78 | 78.72 | 81.28 |
| 20.0 | 60.68 | 93.67 | 88.96 |

The mean squared displacement of Na, in Å²:

| Time (ps) | 660 K | 760 K | 850 K |
| --- | --- | --- | --- |
| 0.1 | 0.48 | 0.57 | 0.63 |
| 0.2 | 0.96 | 1.17 | 1.33 |
| 0.3 | 1.32 | 1.64 | 1.90 |
| 0.4 | 1.64 | 2.08 | 2.44 |
| 0.7 | 2.42 | 3.23 | 3.89 |
| 1.2 | 3.43 | 4.92 | 6.09 |
| 1.9 | 4.65 | 7.10 | 9.07 |
| 3.1 | 6.67 | 10.65 | 14.18 |
| 5.0 | 9.37 | 16.26 | 22.09 |
| 7.5 | 13.24 | 23.06 | 32.69 |
| 10.0 | 17.24 | 30.13 | 43.32 |
| 12.5 | 21.97 | 37.50 | 55.19 |
| 15.0 | 26.50 | 46.83 | 65.88 |
| 17.5 | 31.16 | 52.89 | 75.92 |
| 20.0 | 35.99 | 60.88 | 87.02 |

The mean squared displacement of Cu, in Å²:

| Time (ps) | 660 K | 760 K | 850 K |
| --- | --- | --- | --- |
| 0.1 | 0.19 | 0.22 | 0.24 |
| 0.2 | 0.50 | 0.60 | 0.69 |
| 0.3 | 0.86 | 1.03 | 1.19 |
| 0.4 | 1.18 | 1.42 | 1.66 |
| 0.7 | 1.83 | 2.27 | 2.77 |
| 1.2 | 2.69 | 3.54 | 4.42 |
| 1.9 | 3.76 | 5.17 | 6.65 |
| 3.1 | 5.57 | 7.65 | 10.16 |
| 5.0 | 8.34 | 11.84 | 15.58 |
| 7.5 | 11.87 | 17.73 | 22.62 |
| 10.0 | 15.40 | 23.76 | 29.68 |
| 12.5 | 18.88 | 30.71 | 36.71 |
| 15.0 | 22.45 | 36.40 | 44.36 |
| 17.5 | 25.64 | 43.18 | 50.20 |
| 20.0 | 29.91 | 49.23 | 57.04 |

The mean squared displacement of Ga, in Å²:

| Time (ps) | 660 K | 760 K | 850 K |
| --- | --- | --- | --- |
| 0.1 | 0.20 | 0.23 | 0.26 |
| 0.2 | 0.56 | 0.65 | 0.75 |
| 0.3 | 0.89 | 1.04 | 1.23 |
| 0.4 | 1.17 | 1.38 | 1.67 |
| 0.7 | 1.84 | 2.18 | 2.82 |
| 1.2 | 2.69 | 3.31 | 4.46 |
| 1.9 | 3.74 | 4.70 | 6.69 |
| 3.1 | 5.45 | 6.93 | 10.61 |
| 5.0 | 8.08 | 10.18 | 16.37 |
| 7.5 | 11.43 | 14.10 | 24.42 |
| 10.0 | 14.89 | 17.91 | 32.56 |
| 12.5 | 18.88 | 22.31 | 41.50 |
| 15.0 | 23.60 | 26.12 | 50.92 |
| 17.5 | 28.19 | 30.80 | 60.73 |
| 20.0 | 33.93 | 35.07 | 73.38 |

The mean squared displacement of Ag, in Å²:

| Time (ps) | 660 K | 760 K | 850 K |
| --- | --- | --- | --- |
| 0.1 | 0.13 | 0.15 | 0.17 |
| 0.2 | 0.39 | 0.47 | 0.52 |
| 0.3 | 0.72 | 0.88 | 0.97 |
| 0.4 | 1.09 | 1.33 | 1.49 |
| 0.7 | 2.12 | 2.63 | 2.99 |
| 1.2 | 3.40 | 4.34 | 5.09 |
| 1.9 | 4.89 | 6.42 | 7.82 |
| 3.1 | 7.37 | 9.89 | 12.60 |
| 5.0 | 11.19 | 15.40 | 20.34 |
| 7.5 | 16.21 | 22.65 | 31.18 |
| 10.0 | 21.56 | 29.75 | 41.78 |
| 12.5 | 26.49 | 36.44 | 52.69 |
| 15.0 | 31.89 | 43.37 | 64.03 |
| 17.5 | 36.99 | 50.14 | 75.25 |
| 20.0 | 43.78 | 57.56 | 86.51 |

The mean squared displacement of I, in Å²:

| Time (ps) | 660 K | 760 K | 850 K |
| --- | --- | --- | --- |
| 0.1 | 0.11 | 0.13 | 0.14 |
| 0.2 | 0.31 | 0.36 | 0.42 |
| 0.3 | 0.50 | 0.60 | 0.71 |
| 0.4 | 0.67 | 0.82 | 0.98 |
| 0.7 | 1.00 | 1.27 | 1.62 |
| 1.2 | 1.36 | 1.84 | 2.47 |
| 1.9 | 1.76 | 2.53 | 3.54 |
| 3.1 | 2.36 | 3.61 | 5.30 |
| 5.0 | 3.32 | 5.25 | 8.09 |
| 7.5 | 4.53 | 7.43 | 11.65 |
| 10.0 | 5.79 | 9.59 | 15.36 |
| 12.5 | 7.08 | 11.72 | 18.94 |
| 15.0 | 8.50 | 13.76 | 22.72 |
| 17.5 | 9.80 | 16.04 | 26.54 |
| 20.0 | 11.25 | 18.07 | 30.01 |

D is a sixth of the slope between a tenth and four tenths of the run, with an error from resampling the atoms. The table has it in 10⁻⁵ cm²/s, which is a tenth of an Å²/ps.

| Element | 660 K | 760 K | 850 K |
| --- | --- | --- | --- |
| Li | 4.91 ± 0.55 | 8.06 ± 0.80 | 7.15 ± 1.18 |
| Na | 2.98 ± 0.31 | 5.01 ± 0.41 | 7.23 ± 0.71 |
| Cu | 2.36 ± 0.24 | 4.18 ± 0.52 | 4.62 ± 0.42 |
| Ga | 2.85 ± 0.49 | 2.77 ± 0.42 | 6.24 ± 1.14 |
| Ag | 3.56 ± 0.32 | 4.64 ± 0.44 | 7.36 ± 0.96 |
| I | 0.88 ± 0.05 | 1.42 ± 0.09 | 2.45 ± 0.13 |

## Ionic conductivity

If the ions moved independently with their nominal charges, σ would be Σ N q² D / (V kT), which is 16.02 S/cm when q is in e, D in Å²/ps, V in Å³ and kT in eV. At 660 K that is 16.02 × (12 × 1² × 0.4912 + 36 × 1² × 0.2976 + 36 × 1² × 0.2364 + 24 × 1² × 0.2852 + 36 × 1² × 0.3563 + 144 × 1² × 0.0882)/(10548 × 0.0569) = 1.54 S/cm. Ions that are bound in a complex move together and carry less. So the second value uses the growth of the squared total dipole, Σ q r, between 1 and 3 ps, in the place of 6 t Σ N q² D. Its error is from five blocks.

| T (K) | Independent (S/cm) | Dipole's growth over 6 t V (e²/Å ps) | Together (S/cm) |
| --- | --- | --- | --- |
| 660 | 1.54 ± 0.06 | 4.09e-3 ± 1.03e-3 | 1.15 ± 0.29 |
| 760 | 1.97 ± 0.08 | 4.72e-3 ± 7.74e-4 | 1.16 ± 0.19 |
| 850 | 2.47 ± 0.11 | 8.75e-3 ± 1.42e-3 | 1.91 ± 0.31 |

## Viscosity

The viscosity is V/kT times the integral of a shear stress's correlation with itself. Five independent shear stresses were followed, each in two halves of the run, and the error is the standard error of those ten. The table has the integral in mPa s against its upper limit.

| Limit (ps) | 660 K | 760 K | 850 K |
| --- | --- | --- | --- |
| 0.2 | 0.63 ± 0.03 | 0.76 ± 0.04 | 0.72 ± 0.06 |
| 0.4 | 0.90 ± 0.06 | 1.11 ± 0.09 | 1.03 ± 0.09 |
| 0.6 | 1.03 ± 0.08 | 1.29 ± 0.12 | 1.21 ± 0.13 |
| 0.8 | 1.15 ± 0.11 | 1.47 ± 0.14 | 1.34 ± 0.16 |
| 1.0 | 1.20 ± 0.14 | 1.62 ± 0.15 | 1.47 ± 0.18 |
| 1.2 | 1.28 ± 0.17 | 1.68 ± 0.16 | 1.55 ± 0.19 |
| 1.4 | 1.32 ± 0.19 | 1.77 ± 0.19 | 1.65 ± 0.22 |
| 1.6 | 1.37 ± 0.21 | 1.83 ± 0.21 | 1.77 ± 0.24 |
| 1.8 | 1.46 ± 0.22 | 1.91 ± 0.23 | 1.87 ± 0.26 |
| 2.0 | 1.50 ± 0.23 | 1.97 ± 0.26 | 1.90 ± 0.27 |
| 2.2 | 1.52 ± 0.24 | 2.00 ± 0.28 | 1.97 ± 0.28 |
| 2.4 | 1.55 ± 0.25 | 2.00 ± 0.30 | 2.03 ± 0.31 |
| 2.6 | 1.54 ± 0.27 | 2.07 ± 0.33 | 2.06 ± 0.33 |
| 2.8 | 1.55 ± 0.29 | 2.13 ± 0.36 | 2.06 ± 0.34 |
| 3.0 | 1.57 ± 0.32 | 2.14 ± 0.39 | 2.10 ± 0.34 |
| 3.2 | 1.56 ± 0.34 | 2.10 ± 0.41 | 2.19 ± 0.35 |
| 3.4 | 1.51 ± 0.35 | 2.10 ± 0.41 | 2.29 ± 0.37 |
| 3.6 | 1.51 ± 0.37 | 2.09 ± 0.40 | 2.33 ± 0.38 |
| 3.8 | 1.53 ± 0.39 | 2.09 ± 0.38 | 2.35 ± 0.37 |
| 4.0 | 1.61 ± 0.41 | 2.09 ± 0.37 | 2.35 ± 0.36 |

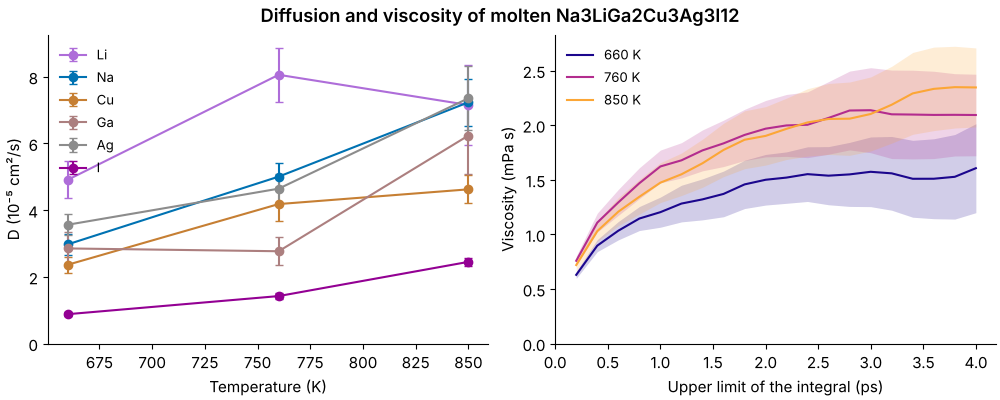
Each element's diffusion coefficient in molten Na3LiGa2Cu3Ag3I12 against temperature (left), and the Green–Kubo integral of its shear stress with its standard error (right). Its noise grows with the limit, so a viscosity is read from the first stretch that rises by under 15%, if there is one, and leaves out any later drift.

Noise grows with the limit, so the value taken is the mean over the first stretch, from 0.6, 1, 1.4 or 2 ps to twice that, in which the integral rises by under 15%. Half that stretch's change is added to its error in quadrature. Failing such a stretch the last is used, and gives only a lower limit if the rise is larger than the error. At 660 K it is 1.54 ± 0.32 mPa s, from 2 to 4 ps. At 760 K it is 2.07 ± 0.36 mPa s, from 2 to 4 ps. At 850 K it is over 2.15 ± 0.40 mPa s, from 2 to 4 ps.
